# The vibrations of KSe5Br3N4O3

The nominal charges in KSe5Br3N4O3 are K +1, Se +4, Br -1, N -3 and O -2. These are the harmonic vibrations of its low states, in a learned interatomic potential.

## S1, at 0.0 meV/atom

Harmonic phonons, in a supercell of 128 atoms: the mean frequency is 8.00 THz and the highest 71.02 THz.
This small supercell only interpolates most wave vectors, so imaginary modes in it are weak evidence of instability. They came out at q = (0, 0.5, 0), 0.73i THz (its cell is too large to follow); q = (0, 0.5, 0.5), 0.70i THz (its cell is too large to follow); q = (0.5, 0, 0), 0.66i THz (its cell is too large to follow); q = (0.5, 0, 0.5), 0.46i THz (its cell is too large to follow).
On the mesh, 1.0% of the modes came out below 0.3i THz. Imaginary modes count as real in what follows.
The zero-point energy is 49.7 meV/atom. The vibrational free energy is -25.4 meV/atom at 300 K and -370.5 at 900 K, with entropies of 4.91 and 7.94 k per atom.

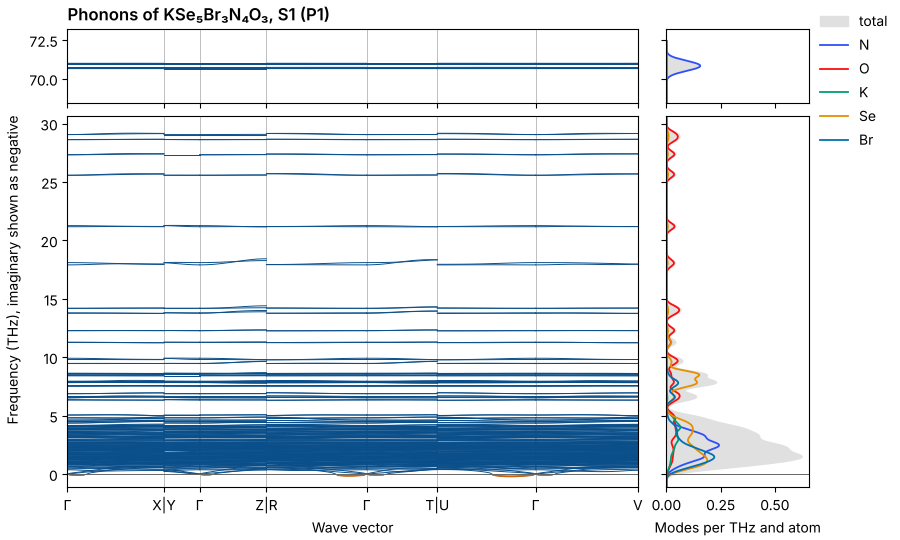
The phonon dispersion of S1, the lowest state, and its density of states by element, from finite displacements in a supercell of 1024 atoms in the learned potential, with no splitting of longitudinal and transverse optical modes at Γ (the frequency axis is broken). A branch dips to 0.20i THz, but only where it is interpolated: at the wave vectors that the supercell holds, none is imaginary. The search's smaller supercell had given 0.73i THz at q = (0, 0.5, 0), which this one doesn't bear out. The top tenth of the frequency range, which ends near 71.0 THz, is 100% N by kinetic energy, and the lowest 15% of the modes are 38% Se, 35% Br and 19% N.

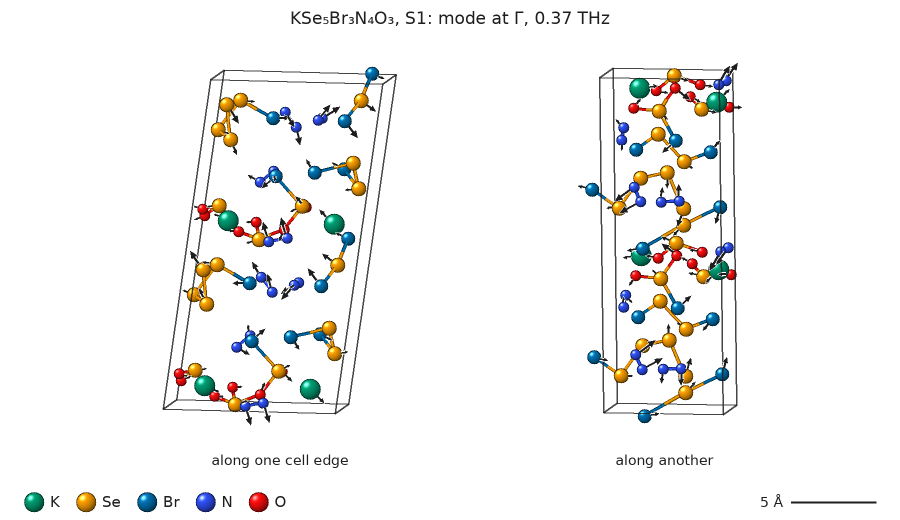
The lowest optical mode at Γ, in S1: 0.37 THz (12 cm⁻¹). By kinetic energy it is 42% Se, 35% Br and 12% N. The arrows give the atoms' displacements, much enlarged and seen along two edges of the cell. Those under 15% of the largest are left out.

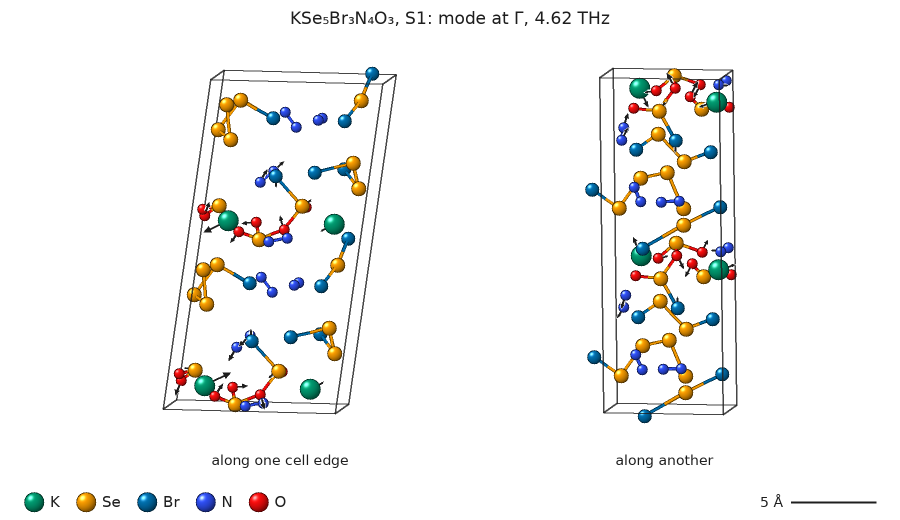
The mode at Γ in which K carries most of the motion, in S1: 4.62 THz (154 cm⁻¹). By kinetic energy it is 51% K, 17% O and 17% Se. The arrows give the atoms' displacements, much enlarged and seen along two edges of the cell. Those under 15% of the largest are left out.

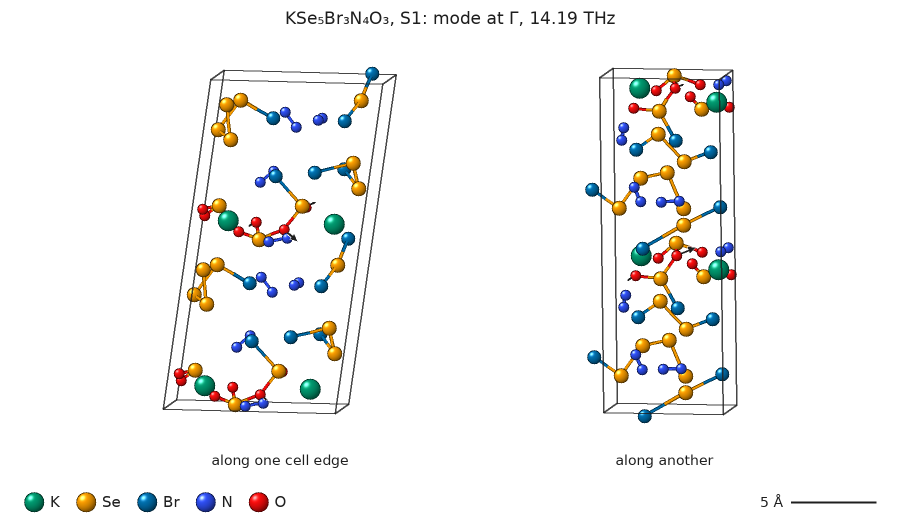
The mode at Γ in which O carries most of the motion, in S1: 14.19 THz (473 cm⁻¹). By kinetic energy it is 90% O. The arrows give the atoms' displacements, much enlarged and seen along two edges of the cell. Those under 15% of the largest are left out.

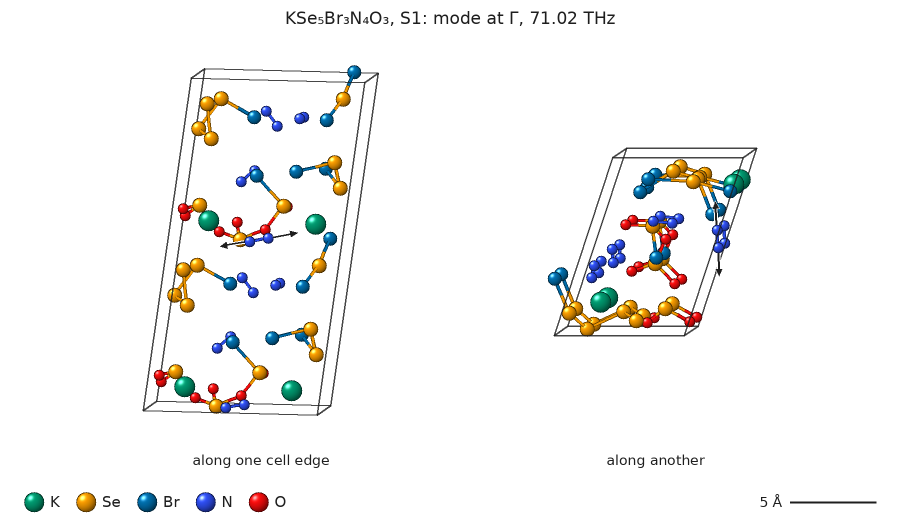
The highest mode at Γ, in S1: 71.02 THz (2369 cm⁻¹). By kinetic energy it is 100% N. The arrows give the atoms' displacements, much enlarged and seen along two edges of the cell. Those under 15% of the largest are left out.

## S2, at +0.1 meV/atom

Harmonic phonons, in a supercell of 64 atoms: the mean frequency is 8.00 THz and the highest 70.99 THz.
This small supercell only interpolates most wave vectors, so imaginary modes in it are weak evidence of instability. They came out at q = (0.5, 0.5, 0), 1.02i THz (its cell is too large to follow); q = (0.5, 0, 0.5), 0.96i THz (its cell is too large to follow); q = (0.5, 0.5, 0.5), 0.96i THz (its cell is too large to follow); q = (0.5, 0, 0), 0.94i THz (its cell is too large to follow).
On the mesh, 1.0% of the modes came out below 0.3i THz. Imaginary modes count as real in what follows.
The zero-point energy is 49.7 meV/atom. The vibrational free energy is -25.4 meV/atom at 300 K and -370.7 at 900 K, with entropies of 4.91 and 7.95 k per atom.

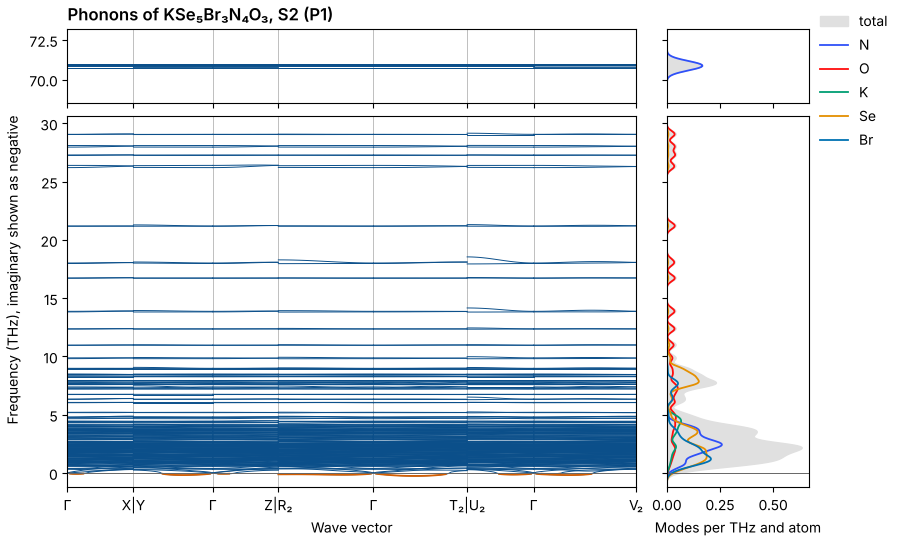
The phonon dispersion of S2, at +0.1 meV/atom, and its density of states by element, from finite displacements in a supercell of 512 atoms in the learned potential, with no splitting of longitudinal and transverse optical modes at Γ (the frequency axis is broken). The softest mode is 0.25i THz, too little to call it unstable. The top tenth of the frequency range, which ends near 71.0 THz, is 100% N by kinetic energy, and the lowest 15% of the modes are 37% Br, 35% Se and 19% N.

## S3, at +0.3 meV/atom

Harmonic phonons, in a supercell of 64 atoms: the mean frequency is 7.99 THz and the highest 70.99 THz.
This small supercell only interpolates most wave vectors, so imaginary modes in it are weak evidence of instability. They came out at q = (0, 0.5, 0), 1.06i THz; q = (0, 0, 0.5), 0.92i THz; q = (0.5, 0.5, 0), 0.90i THz; q = (0.5, 0, 0.5), 0.88i THz.
On the mesh, 0.9% of the modes came out below 0.3i THz. Imaginary modes count as real in what follows.
The zero-point energy is 49.7 meV/atom. The vibrational free energy is -26.5 meV/atom at 300 K and -374.2 at 900 K, with entropies of 4.96 and 7.99 k per atom.

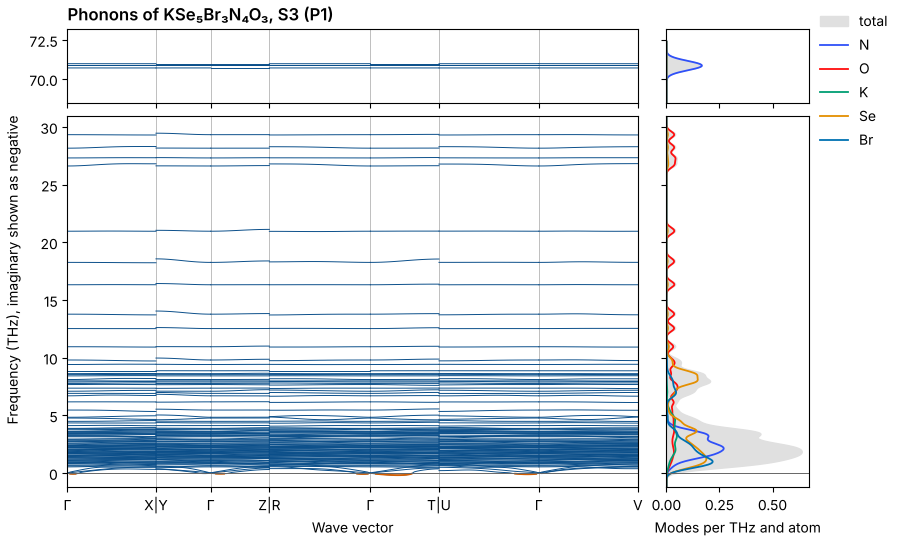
The phonon dispersion of S3, at +0.3 meV/atom, and its density of states by element, from finite displacements in a supercell of 512 atoms in the learned potential, with no splitting of longitudinal and transverse optical modes at Γ (the frequency axis is broken). A branch dips to 0.18i THz, but only where it is interpolated: at the wave vectors that the supercell holds, none is imaginary. The search's smaller supercell had given 1.06i THz at q = (0, 0.5, 0), which this one doesn't bear out. The top tenth of the frequency range, which ends near 71.0 THz, is 100% N by kinetic energy, and the lowest 15% of the modes are 43% Br and 36% Se.
